# Inelastic neutron scattering: KTlV6Ag2Au2O18, polymorph F3

The nominal charges in KTlV6Ag2Au2O18 are K +1, Tl +1, V +5, Ag +1, Au +1 and O -2.

The phonons here are calculated in the learned interatomic potential that was used for the structure search.

A neutron that creates a phonon loses that phonon's energy, so the scattering at each momentum transfer Q maps the spectrum. For one mode of angular frequency ω and eigenvector e, the strength is |Σ b·exp(−Q·U·Q/2)·(Q·e)/√m|²·(n + 1)·ħ/(2ω). Σ runs over the primitive cell's N atoms, b is the natural element's coherent scattering length in pymatgen's table, U the atom's mean square displacement, m its mass and n the mode's occupation. The dynamical matrix is taken at Q with the atoms' positions in its phases, so e already holds the phase factor through which the atoms interfere. S(Q, E) is the sum of the strengths in an energy bin, averaged over the directions of Q, and divided by N and by the bin's width. Modes under 0.1 THz are left out.

Polymorph F3's values are those of ordering F3-2 (P1, 60 atoms) alone. It stands for 99% of the weight at 300 K, which is its own and that of any other orderings that weren't calculated and are assigned to it. It is periodic, so disorder among the sites isn't included.

## Polymorph F3

The phonons are the learned potential's, from a supercell of 3180 atoms. In each of 40 shells of Q, 0.25 1/Å thick, 100 vectors were drawn at random. The table gives S(Q, E) in thousandths of fm² per meV and atom, averaged over ranges of Q in 1/Å. Empty rows are skipped. Below the optical modes the scattering comes from few of the vectors, and is the least sure. Warming fills the low modes, but its thermal factor also weakens every one-phonon line, so the warm spectrum can lie under the cold one at high energies.

| Energy (meV) | 20 K, Q 0 to 2 | 20 K, Q 2 to 4 | 20 K, Q 4 to 6 | 20 K, Q 6 to 8 | 20 K, Q 8 to 10 | 300 K, Q 2 to 10 |
| --- | --- | --- | --- | --- | --- | --- |
| 0.0 to 2.6 | 0.5 | 7.5 | 21.1 | 37.5 | 59.4 | 144.5 |
| 2.6 to 5.2 | 3.3 | 35.6 | 86.4 | 149.5 | 238.6 | 330.0 |
| 5.2 to 7.8 | 3.1 | 34.2 | 89.3 | 151.7 | 236.3 | 269.8 |
| 7.8 to 10.3 | 1.6 | 22.1 | 54.7 | 99.3 | 145.0 | 147.0 |
| 10.3 to 12.9 | 1.1 | 16.0 | 40.8 | 71.5 | 101.9 | 89.0 |
| 12.9 to 15.5 | 0.9 | 16.0 | 43.4 | 69.4 | 103.1 | 79.3 |
| 15.5 to 18.1 | 1.1 | 18.3 | 48.8 | 82.0 | 116.1 | 82.1 |
| 18.1 to 20.7 | 1.4 | 18.5 | 45.0 | 77.5 | 109.7 | 69.9 |
| 20.7 to 23.3 | 1.2 | 14.6 | 37.1 | 61.7 | 86.9 | 51.7 |
| 23.3 to 25.9 | 1.4 | 15.3 | 40.1 | 64.7 | 97.0 | 52.2 |
| 25.9 to 28.5 | 1.4 | 15.8 | 39.7 | 71.0 | 99.1 | 51.2 |
| 28.5 to 31.0 | 1.7 | 17.4 | 42.2 | 74.6 | 108.1 | 53.2 |
| 31.0 to 33.6 | 1.4 | 12.7 | 31.0 | 55.2 | 81.3 | 38.6 |
| 33.6 to 36.2 | 0.6 | 6.0 | 13.9 | 23.9 | 36.3 | 16.4 |
| 36.2 to 38.8 | 0.9 | 6.7 | 16.6 | 29.3 | 44.2 | 19.1 |
| 38.8 to 41.4 | 0.9 | 6.8 | 16.0 | 29.6 | 41.5 | 18.4 |
| 41.4 to 44.0 | 1.0 | 6.9 | 17.1 | 31.7 | 45.8 | 19.4 |
| 44.0 to 46.6 | 1.0 | 6.1 | 15.3 | 28.5 | 39.9 | 17.0 |
| 46.6 to 49.1 | 1.6 | 8.7 | 21.9 | 40.8 | 57.4 | 24.1 |
| 49.1 to 51.7 | 1.6 | 7.3 | 18.8 | 32.6 | 47.4 | 19.2 |
| 51.7 to 54.3 | 1.8 | 7.3 | 18.8 | 34.2 | 48.7 | 19.7 |
| 54.3 to 56.9 | 1.4 | 5.8 | 14.7 | 27.7 | 39.4 | 15.9 |
| 56.9 to 59.5 | 1.1 | 4.5 | 12.1 | 20.5 | 29.9 | 12.1 |
| 59.5 to 62.1 | 1.1 | 5.2 | 12.6 | 22.4 | 33.4 | 13.2 |
| 62.1 to 64.7 | 0.4 | 2.0 | 4.8 | 8.8 | 14.6 | 5.6 |
| 64.7 to 67.2 | 0.2 | 1.1 | 2.7 | 4.8 | 7.9 | 3.2 |
| 67.2 to 69.8 | 0.1 | 0.6 | 1.3 | 1.9 | 2.7 | 1.3 |
| 69.8 to 72.4 | 0.0 | 0.2 | 0.6 | 1.2 | 1.7 | 0.7 |
| 72.4 to 75.0 | 0.0 | 0.3 | 0.6 | 1.4 | 1.8 | 0.8 |
| 75.0 to 77.6 | 0.0 | 0.3 | 0.8 | 1.6 | 2.9 | 1.1 |
| 77.6 to 80.2 | 0.0 | 0.6 | 1.4 | 2.3 | 3.9 | 1.5 |
| 80.2 to 82.8 | 0.2 | 1.3 | 3.8 | 7.2 | 10.3 | 4.1 |
| 82.8 to 85.4 | 0.1 | 1.0 | 2.6 | 4.8 | 7.6 | 3.0 |
| 85.4 to 87.9 | 0.2 | 1.1 | 3.2 | 5.4 | 8.2 | 3.4 |
| 87.9 to 90.5 | 0.3 | 1.6 | 4.4 | 8.7 | 13.6 | 5.3 |
| 90.5 to 93.1 | 0.4 | 2.0 | 6.0 | 11.2 | 16.4 | 6.6 |
| 93.1 to 95.7 | 0.2 | 1.4 | 3.6 | 6.3 | 10.0 | 3.8 |
| 95.7 to 98.3 | 0.3 | 1.4 | 4.0 | 7.7 | 10.3 | 4.1 |
| 98.3 to 100.9 | 0.3 | 1.8 | 4.7 | 8.9 | 12.8 | 4.8 |
| 100.9 to 103.5 | 0.2 | 1.3 | 3.6 | 6.2 | 9.2 | 3.4 |
| 103.5 to 106.0 | 0.1 | 0.7 | 1.5 | 2.7 | 3.9 | 1.5 |
| 106.0 to 108.6 | 0.2 | 1.2 | 3.2 | 6.3 | 8.6 | 3.2 |
| 108.6 to 111.2 | 0.5 | 2.2 | 5.8 | 10.6 | 15.4 | 5.5 |
| 111.2 to 113.8 | 0.5 | 2.2 | 6.0 | 11.0 | 15.1 | 5.5 |
| 113.8 to 116.4 | 0.4 | 1.8 | 5.0 | 8.3 | 12.4 | 4.4 |
| 116.4 to 119.0 | 0.2 | 1.1 | 2.6 | 4.5 | 7.2 | 2.4 |
| 119.0 to 121.6 | 0.0 | 0.0 | 0.1 | 0.1 | 0.3 | 0.1 |

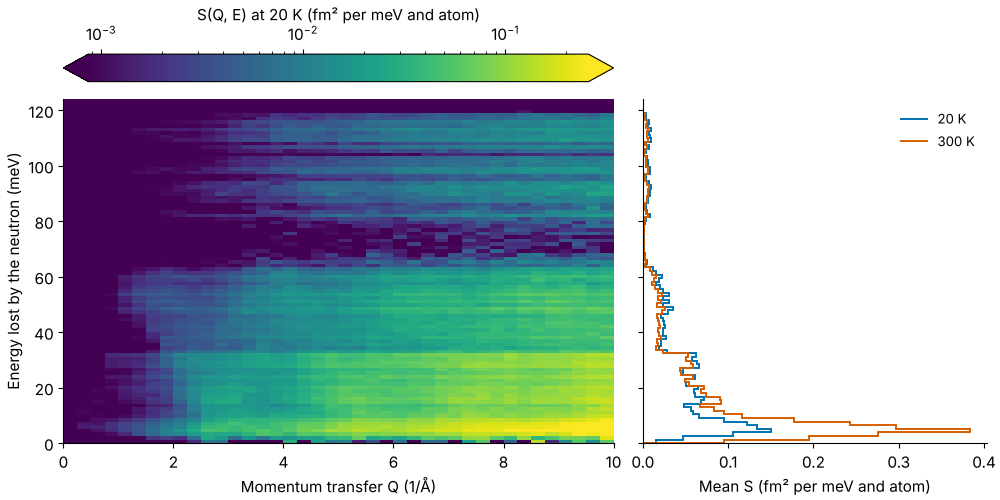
The coherent one-phonon scattering by a powder of F3 at 20 K (left, on a logarithmic scale), and its mean over Q from 2 to 10 1/Å at two temperatures (right). The speckle comes from sampling 100 vectors in each shell of Q.

These are the peaks of the mean spectrum at 20 K. A peak is a bin, 1.29 meV wide, that stands over three combined standard errors above the dip between it and any higher one. The search starts after the first bin that lies wholly above 0.1 THz, and at most the ten highest are listed.

| Energy (meV) | THz | S (fm² per meV and atom) | Standard error of S over ten batches of directions |
| --- | --- | --- | --- |
| 4.5 | 1.09 | 0.1497 | ±0.0026 |
| 16.2 | 3.91 | 0.0712 | ±0.0012 |
| 20.0 | 4.85 | 0.0651 | ±0.0008 |
| 23.9 | 5.79 | 0.0610 | ±0.0009 |
| 27.8 | 6.72 | 0.0660 | ±0.0008 |
| 38.2 | 9.22 | 0.0273 | ±0.0007 |
| 42.0 | 10.16 | 0.0264 | ±0.0004 |
| 48.5 | 11.73 | 0.0350 | ±0.0007 |
| 51.1 | 12.35 | 0.0300 | ±0.0006 |
| 53.7 | 12.98 | 0.0306 | ±0.0005 |

## Limits

As a test, six supercells were drawn from the harmonic phonons' own distribution of displacements, with zero-point motion. This is the rms force that the harmonic constants miss in them, as a share of the whole, at the first of 100, 300 and 600 K where it passes 40%. The test's supercell is smaller than the phonons', and has harmonic constants of its own. A large share need not shift an element's mean frequency much.

| T (K) | All atoms of F3 | O | K | V | Ag | Au | Tl |
| --- | --- | --- | --- | --- | --- | --- | --- |
| 300 | 25% | 24% | 28% | 24% | 48% | 30% | 39% |

The bars cover the sampling alone. Incoherent scattering, absorption, scattering by several phonons and the modes' widths are left out, as is which Q and E an instrument can reach. For these phonons DFT's structure of F3 was relaxed afresh in the learned potential, which changed it by 1.0% in volume and up to 0.34 Å in an atom's place. The phonons are those of the result, which can differ from the search's structure too. With the force constants interpolated between the supercell's own wave vectors, F3 has imaginary modes down to 0.08i THz, which are left out of any sum that meets them. At q = (1/8, −1/8, 0) in the conventional cell's reciprocal axes, interpolation gives 0.08i THz, and a supercell that holds that wave vector gives 0.26 THz. So that mode is an artefact of the interpolation. For Ag in F3 48% of the rms force isn't harmonic at 300 K, so that element's motion is rough from there. No separate long-range electric term is added to the phonons, so the splitting of longitudinal from transverse optical modes is missing at Γ and rough near it.
